# Permittivity and Born charges: PoPtO3, polymorph S1

The nominal charges in PoPtO3 are Po +2, Pt +4 and O -2.

## The electrons' response

A steady field polarises the electrons while the nuclei stay where they are. Density-functional perturbation theory gives that response, local fields included, here in r²SCAN in our DFT code, starting from a mesh of 6×4×3 k-points. The cell is the one that was relaxed for the vibrations, in r²SCAN+rVV10, and the axes are its Cartesian ones. The gap in this run is 1.36 eV.

It printed the following, with the sites numbered from 0 in the order O1, O2, O3, O4, O5, O6, O7, O8, O9, O10, O11, O12, Pt1, Pt2, Pt3, Pt4, Po1, Po2, Po3, Po4.

```
  ε∞ (high-frequency dielectric tensor):
        9.457917     0.000000     0.000000
        0.000000    10.165442     0.000000
        0.000000     0.000000     7.076294
  Born effective charges Z* (e; rows j = field, columns β = displacement):
    site 0:
        -2.13399    0.00000    0.14038
        -0.00000   -1.85400    0.00000
         0.38657    0.00000   -0.89643
    site 1:
        -2.13399    0.00000   -0.14038
        -0.00000   -1.85400    0.00000
        -0.38657    0.00000   -0.89643
    site 2:
        -2.13399    0.00000    0.14038
        -0.00000   -1.85400    0.00000
         0.38657    0.00000   -0.89643
    site 3:
        -2.13399    0.00000   -0.14038
        -0.00000   -1.85400    0.00000
        -0.38657    0.00000   -0.89643
    site 4:
        -1.87705    0.18466    0.71633
         0.53960   -2.91553    1.70065
         0.37143    1.45572   -2.43235
    site 5:
        -1.87705   -0.18466   -0.71633
        -0.53960   -2.91553    1.70065
        -0.37143    1.45572   -2.43235
    site 6:
        -1.87705   -0.18466    0.71633
        -0.53960   -2.91553   -1.70065
         0.37143   -1.45572   -2.43235
    site 7:
        -1.87705    0.18466   -0.71633
         0.53960   -2.91553   -1.70065
        -0.37143   -1.45572   -2.43235
    site 8:
        -1.87705    0.18466    0.71633
         0.53960   -2.91553    1.70065
         0.37143    1.45572   -2.43235
    site 9:
        -1.87705   -0.18466   -0.71633
        -0.53960   -2.91553    1.70065
        -0.37143    1.45572   -2.43235
    site 10:
        -1.87705   -0.18466    0.71633
        -0.53960   -2.91553   -1.70065
         0.37143   -1.45572   -2.43235
    site 11:
        -1.87705    0.18466   -0.71633
         0.53960   -2.91553   -1.70065
        -0.37143   -1.45572   -2.43235
    site 12:
         0.93215   -1.27534    1.74841
        -1.67346    0.22327    1.25242
         1.95945    0.04496    0.01607
    site 13:
         0.93215    1.27534   -1.74841
         1.67346    0.22327    1.25242
        -1.95945    0.04496    0.01607
    site 14:
         0.93215    1.27534    1.74841
         1.67346    0.22327   -1.25242
         1.95945   -0.04496    0.01607
    site 15:
         0.93215   -1.27534   -1.74841
        -1.67346    0.22327   -1.25242
        -1.95945   -0.04496    0.01607
    site 16:
         4.95592   -0.00000    0.08276
         0.00000    7.46178    0.00000
        -0.62021    0.00000    5.74507
    site 17:
         4.95592   -0.00000    0.08276
         0.00000    7.46178    0.00000
        -0.62021    0.00000    5.74507
    site 18:
         4.95592    0.00000   -0.08276
        -0.00000    7.46178    0.00000
         0.62021    0.00000    5.74507
    site 19:
         4.95592   -0.00000   -0.08276
         0.00000    7.46178    0.00000
         0.62021    0.00000    5.74507
  Z* charge neutrality: 8.495e-3 e pre-enforcement
  solved inside a basis spanned on kpoints, on 16×12×8 k-points, taken by the longest dipole's decay: ε∞ is read to err by 5.9e-2, Z* by 1.4e-1 e
```

From the change between its meshes, our DFT code puts the error of ε∞ at 0.059 and that of the charges at 0.14 e.

The principal values of the electronic permittivity ε∞ are 7.076, 9.458 and 10.165, with a mean of 8.900. Their square roots, 2.660, 3.075 and 3.188, are the refractive indices well below the gap and above the vibrations.

## Born charges

A Born charge Z*(αβ) is the dipole along α that appears for each Å that the atom moves along β, which is also the force along β in a field along α. The charges have to sum to zero over the cell. Our DFT code's raw ones missed that by 0.0085 e, which it took off itself. The printed tensors come to the following in e, for one atom of each site:

| Site | Atoms | Mean | Principal values of the symmetric part |
| --- | --- | --- | --- |
| O1 | 4 | -1.628 | -2.19 -1.85 -0.84 |
| O5 | 8 | -2.408 | -4.27 -2.24 -0.71 |
| Pt1 | 4 | 0.390 | -2.28 0.78 2.68 |
| Po1 | 4 | 6.054 | 4.87 5.83 7.46 |

The mean Born charges are -2.15 on O (nominally -2), +0.39 on Pt (nominally +4) and +6.05 on Po (nominally +2). A Born charge differs from the ion's own charge because electrons shift along the bonds as their lengths change. The nominal charges are only those assumed for the formula, and needn't be the ions' own.

## The lattice's part

In a slow field the ions move too, along the modes that were calculated for the vibrations at Γ. A mode with the mass-weighted eigenvector e has the dipole p(α) = Σ Z*(αβ) e(β)/√m, summed over the atoms, and adds 4π(e²/4πε₀) p(α) p(β)/(V ω²) to the permittivity, where e²/4πε₀ = 14.400 eV Å.

For the mode that adds most, at 71 cm⁻¹ (B2u), |p|² is 0.87242 e²/amu, ω² is 0.01841 eV/Å²/amu and V is 286.68 Å³. So it adds 4π × 14.400 × 0.87242/(286.68 × 0.01841) = 29.916 to the trace, or 9.972 to the mean. All the real modes that carry a dipole follow.

| cm⁻¹ | Symmetry | Dipole p (e/√amu) | Δε xx | yy | zz | yz | xz | xy | Mean |
| --- | --- | --- | --- | --- | --- | --- | --- | --- | --- |
| 70.7 | B2u | 0.0000 -0.9340 0.0000 | 0.000 | 29.916 | 0.000 | 0.000 | 0.000 | 0.000 | 9.972 |
| 74.8 | B3u | -0.2765 0.0000 0.0000 | 2.345 | 0.000 | 0.000 | 0.000 | 0.000 | 0.000 | 0.782 |
| 80.6 | B1u | 0.0000 0.0000 -0.1453 | 0.000 | 0.000 | 0.557 | 0.000 | 0.000 | 0.000 | 0.186 |
| 97.4 | B1u | 0.0000 0.0000 0.7003 | 0.000 | 0.000 | 8.871 | 0.000 | 0.000 | 0.000 | 2.957 |
| 118.1 | B2u | 0.0000 -0.4634 0.0000 | 0.000 | 2.643 | 0.000 | 0.000 | 0.000 | 0.000 | 0.881 |
| 122.4 | B3u | 0.3677 0.0000 0.0000 | 1.549 | 0.000 | 0.000 | 0.000 | 0.000 | 0.000 | 0.516 |
| 156.4 | B2u | 0.0000 0.4651 0.0000 | 0.000 | 1.519 | 0.000 | 0.000 | 0.000 | 0.000 | 0.506 |
| 164.0 | B1u | 0.0000 0.0000 -0.2932 | 0.000 | 0.000 | 0.549 | 0.000 | 0.000 | 0.000 | 0.183 |
| 181.5 | B3u | -0.3796 0.0000 0.0000 | 0.751 | 0.000 | 0.000 | 0.000 | 0.000 | 0.000 | 0.250 |
| 182.2 | B1u | 0.0000 0.0000 0.1984 | 0.000 | 0.000 | 0.204 | 0.000 | 0.000 | 0.000 | 0.068 |
| 207.8 | B3u | -0.4127 0.0000 0.0000 | 0.677 | 0.000 | 0.000 | 0.000 | 0.000 | 0.000 | 0.226 |
| 217.4 | B2u | 0.0000 -0.1812 0.0000 | 0.000 | 0.119 | 0.000 | 0.000 | 0.000 | 0.000 | 0.040 |
| 237.0 | B1u | 0.0000 0.0000 -0.5852 | 0.000 | 0.000 | 1.047 | 0.000 | 0.000 | 0.000 | 0.349 |
| 258.7 | B3u | 0.4442 0.0000 0.0000 | 0.506 | 0.000 | 0.000 | 0.000 | 0.000 | 0.000 | 0.169 |
| 382.0 | B2u | 0.0000 2.1308 0.0000 | 0.000 | 5.341 | 0.000 | 0.000 | 0.000 | 0.000 | 1.780 |
| 392.6 | B1u | 0.0000 0.0000 -1.2341 | 0.000 | 0.000 | 1.696 | 0.000 | 0.000 | 0.000 | 0.565 |
| 476.4 | B3u | -0.2119 0.0000 0.0000 | 0.034 | 0.000 | 0.000 | 0.000 | 0.000 | 0.000 | 0.011 |
| 505.7 | B3u | 1.6986 0.0000 0.0000 | 1.937 | 0.000 | 0.000 | 0.000 | 0.000 | 0.000 | 0.646 |
| 506.8 | B1u | 0.0000 0.0000 -0.2720 | 0.000 | 0.000 | 0.049 | 0.000 | 0.000 | 0.000 | 0.016 |
| 528.9 | B1u | 0.0000 0.0000 0.6328 | 0.000 | 0.000 | 0.246 | 0.000 | 0.000 | 0.000 | 0.082 |
| 532.6 | B3u | -0.1860 0.0000 0.0000 | 0.021 | 0.000 | 0.000 | 0.000 | 0.000 | 0.000 | 0.007 |
| 579.5 | B2u | 0.0000 1.4076 0.0000 | 0.000 | 1.013 | 0.000 | 0.000 | 0.000 | 0.000 | 0.338 |
| 609.0 | B2u | 0.0000 -0.0049 0.0000 | 0.000 | 0.000 | 0.000 | 0.000 | 0.000 | 0.000 | 0.000 |
| 615.8 | B1u | 0.0000 0.0000 -1.4374 | 0.000 | 0.000 | 0.935 | 0.000 | 0.000 | 0.000 | 0.312 |
| 630.0 | B3u | -0.2735 0.0000 0.0000 | 0.032 | 0.000 | 0.000 | 0.000 | 0.000 | 0.000 | 0.011 |

With ε∞, the static permittivity is:

```
17.309   0.000   0.000
 0.000  50.716   0.000
 0.000   0.000  21.230
```

Its principal values are 17.31, 21.23 and 50.72, with a mean of 29.75, of which the lattice gives 70%. It is the value at fixed cell shape, harmonic and at 0 K.

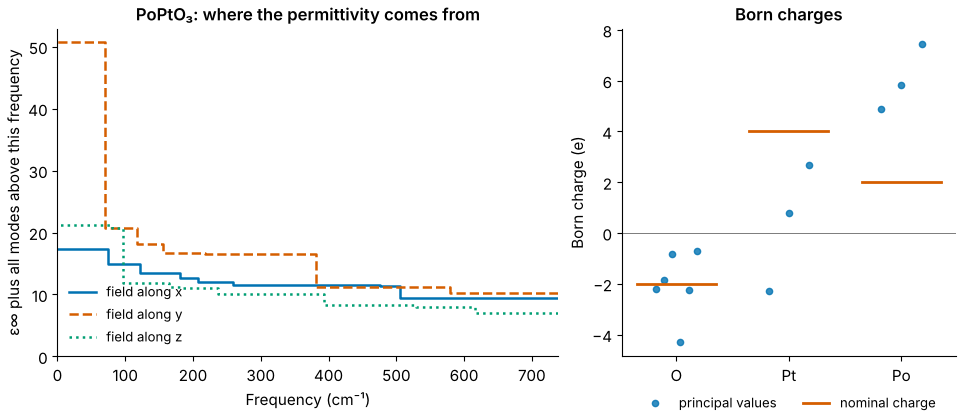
Left: the diagonal entries of the permittivity of polymorph S1 of PoPtO3, as ε∞ plus what each real polar mode adds, summed from the highest mode down, so that they reach the static values at zero frequency. Right: the three principal values of the Born charge of each site, by element.

## Longitudinal modes

A long longitudinal wave of polarisation carries its own field, which stiffens it. For a wave along the unit vector q, the dynamical matrix gains 4π(e²/4πε₀) (q·p)(q·p)′/(V q·ε∞·q) between any two polar modes. The table has the polar modes' frequencies in cm⁻¹, in order, without that field and for waves along each axis. A row needn't be one mode throughout, since the field mixes them.

| No field | q along x | q along y | q along z |
| --- | --- | --- | --- |
| 70.7 | 70.7 | 74.8 | 70.7 |
| 74.8 | 79.9 | 80.6 | 74.8 |
| 80.6 | 80.6 | 97.4 | 81.2 |
| 97.4 | 97.4 | 100.6 | 118.1 |
| 118.1 | 118.1 | 122.4 | 122.4 |
| 122.4 | 129.1 | 131.9 | 126.2 |
| 156.4 | 156.4 | 164.0 | 156.4 |
| 164.0 | 164.0 | 168.7 | 168.7 |
| 181.5 | 182.2 | 181.5 | 181.5 |
| 182.2 | 186.1 | 182.2 | 184.6 |
| 207.8 | 214.4 | 207.8 | 207.8 |
| 217.4 | 217.4 | 218.4 | 217.4 |
| 237.0 | 237.0 | 237.0 | 250.2 |
| 258.7 | 265.3 | 258.7 | 258.7 |
| 382.0 | 382.0 | 392.6 | 382.0 |
| 392.6 | 392.6 | 460.6 | 429.2 |
| 476.4 | 476.7 | 476.4 | 476.4 |
| 505.7 | 506.8 | 505.7 | 505.7 |
| 506.8 | 528.9 | 506.8 | 508.1 |
| 528.9 | 532.0 | 528.9 | 532.6 |
| 532.6 | 558.3 | 532.6 | 537.0 |
| 579.5 | 579.5 | 609.0 | 579.5 |
| 609.0 | 609.0 | 615.8 | 609.0 |
| 615.8 | 615.8 | 623.9 | 630.0 |
| 630.0 | 631.8 | 630.0 | 668.0 |

The Lyddane–Sachs–Teller relation checks the bookkeeping: the product of the squared frequencies with the field, over that without it, has to equal ε(0)/ε∞ along q. Along x the product is 1.830, and 17.309/9.458 = 1.830. Along y the product is 4.989, and 50.716/10.165 = 4.989. Along z the product is 3.000, and 21.230/7.076 = 3.000.

Over all directions the highest polar vibration reaches 668 cm⁻¹, against 630 without the field.

## Error bars

The response was calculated again on the same structure in HSE06, from a mesh of 3×3×2, to see how much rests on the functional. That run printed:

```
  ε∞ (high-frequency dielectric tensor):
        8.034960     0.000000     0.000000
        0.000000     8.554324     0.000000
        0.000000     0.000000     6.273286
  Born effective charges Z* (e; rows j = field, columns β = displacement):
    site 0:
        -2.17895    0.00000    0.14326
         0.00000   -2.00578    0.00000
         0.38353    0.00000   -0.89735
    site 1:
        -2.17895    0.00000   -0.14326
         0.00000   -2.00578   -0.00000
        -0.38353    0.00000   -0.89735
    site 2:
        -2.17895    0.00000    0.14326
        -0.00000   -2.00578   -0.00000
         0.38353    0.00000   -0.89735
    site 3:
        -2.17895    0.00000   -0.14326
         0.00000   -2.00578    0.00000
        -0.38353    0.00000   -0.89735
    site 4:
        -1.93716    0.17434    0.73013
         0.57102   -2.94256    1.68548
         0.35808    1.50428   -2.46287
    site 5:
        -1.93716   -0.17434   -0.73013
        -0.57102   -2.94256    1.68548
        -0.35808    1.50428   -2.46287
    site 6:
        -1.93716   -0.17434    0.73013
        -0.57102   -2.94256   -1.68548
         0.35808   -1.50428   -2.46287
    site 7:
        -1.93716    0.17434   -0.73013
         0.57102   -2.94256   -1.68548
        -0.35808   -1.50428   -2.46287
    site 8:
        -1.93716    0.17434    0.73013
         0.57102   -2.94256    1.68548
         0.35808    1.50428   -2.46287
    site 9:
        -1.93716   -0.17434   -0.73013
        -0.57102   -2.94256    1.68548
        -0.35808    1.50428   -2.46287
    site 10:
        -1.93716   -0.17434    0.73013
        -0.57102   -2.94256   -1.68548
         0.35808   -1.50428   -2.46287
    site 11:
        -1.93716    0.17434   -0.73013
         0.57102   -2.94256   -1.68548
        -0.35808   -1.50428   -2.46287
    site 12:
         1.11585   -1.33411    1.63497
        -1.52328    0.43871    1.18145
         1.87084    0.08155    0.08220
    site 13:
         1.11585    1.33411   -1.63497
         1.52328    0.43871    1.18145
        -1.87084    0.08155    0.08220
    site 14:
         1.11585    1.33411    1.63497
         1.52328    0.43871   -1.18145
         1.87084   -0.08155    0.08220
    site 15:
         1.11585   -1.33411   -1.63497
        -1.52328    0.43871   -1.18145
        -1.87084   -0.08155    0.08220
    site 16:
         4.93742    0.00000    0.03030
         0.00000    7.45220    0.00000
        -0.72529    0.00000    5.74088
    site 17:
         4.93742    0.00000    0.03030
         0.00000    7.45220    0.00000
        -0.72529    0.00000    5.74088
    site 18:
         4.93742   -0.00000   -0.03030
         0.00000    7.45220    0.00000
         0.72529    0.00000    5.74088
    site 19:
         4.93742   -0.00000   -0.03030
         0.00000    7.45220    0.00000
         0.72529    0.00000    5.74088
  Z* charge neutrality: 3.067e-1 e pre-enforcement
  solved inside a basis spanned on kpoints, on 12×8×6 k-points, taken by the longest dipole's decay: ε∞ is read to err by 1.1e-1, Z* by 2.6e-1 e
```

Its mean ε∞ is 7.6209, and its Born charges differ from the first run's by at most 0.216 e. Our DFT code puts this run's own error in ε∞ at 0.11.

The mean of ε∞ is 8.90 ± 0.06. Worked out again, it changes by 0.059 with ε∞ raised by the program's estimate of its error. With the field's response in HSE06 instead it is 7.62, which the error bar leaves out.

The mean static permittivity is 29.8 ± 0.9. Worked out again, it changes by 0.23 with every frequency raised by 0.44%, as the tests moved the first frozen mode, with its noise added in quadrature; by 0.79 with the Born charges raised by the program's estimate of their error; by 0.06 with ε∞ raised by the program's estimate of its error. In quadrature those give 0.82. With the field's response in HSE06 instead it is 28.1, which the error bar leaves out.

The error bars are numerical, and rounded up. They leave out the functional's own error, which is usually the larger, and all effects of temperature.

```
Our DFT code, r²SCAN, ε∞ and the Born charges: 20 atoms (Pnma at rest), 6×4×3 k-points, 500 eV, 80 s on one NVIDIA GB200 GPU
Our DFT code, HSE06, ε∞ and the Born charges: 20 atoms (Pnma at rest), 3×3×2 k-points, 500 eV, 3.8 min on one NVIDIA GB200 GPU
```

## Limits

The static value is harmonic, at 0 K and fixed cell shape, and leaves out any conduction by ions or electrons. The gap in r²SCAN is 1.36 eV. Such functionals usually make gaps too narrow, which makes ε∞ too high. At a narrow gap ε∞ converges slowly with the k-points, and our DFT code's own estimate of that error, on which the error bars rest, can be too small.
